# Piezoelectricity, polarisation and second harmonics: Ba2Ge3Br16, polymorph S1

The nominal charges in Ba2Ge3Br16 are Ba +2, Ge +4 and Br -1.

## Strained cells

The point group 1 has no inversion centre, so a strain can polarise the crystal. The relaxed cell was strained in each of the six ways, in both senses, with the atoms held at their fractional places. Each cell gave its polarisation as a Berry phase, its stress and its forces, in r²SCAN+rVV10 in our DFT code, on a mesh of 4×4×2 k-points. Shears are engineering strains, and a positive stress is a tension. The phases are along the cell's three vectors, in cycles, and only their changes mean anything. For each cell our DFT code printed the axis, the mesh, and the electronic, ionic and total phases, and returned the stress in GPa, as xx, yy, zz, yz, xz and xy, and the forces in eV/Å:

```
strain xx +1%
b1 4×4×2 -0.99350556 176.99390380 176.00039824
b2 4×4×2 -0.49490863 185.49475025 184.99984162
b3 4×4×2 -0.02081299 186.02264240 186.00182941
stress 0.6206 0.0928 0.2807 0.0000 0.0193 0.0034
Ge1 -0.01359 0.00820 -0.17426
Ge2 0.01222 0.00829 0.18219
Ge3 -0.00011 -0.00267 -0.17902
Ge4 -0.01379 -0.00734 -0.17482
Ge5 0.01139 -0.00644 0.18321
Ge6 -0.00074 0.00034 -0.17911
Br1 -0.01875 0.00265 -0.00091
Br2 -0.01273 0.01123 0.02098
Br3 -0.01278 -0.01127 0.02099
Br4 -0.01911 -0.00267 -0.00082
Br5 0.17385 0.00382 0.09598
Br6 -0.16683 -0.00422 0.07741
Br7 0.00101 -0.00410 -0.00653
Br8 0.00175 0.00362 -0.00755
Br9 -0.17361 -0.00109 -0.09790
Br10 0.16778 -0.00099 -0.07971
Br11 0.00019 0.00346 0.00627
Br12 -0.00185 -0.00498 0.00621
Br13 0.18217 0.00344 0.09831
Br14 -0.18137 -0.00325 0.09853
Br15 -0.00117 -0.00650 -0.00943
Br16 0.00100 0.00608 -0.00967
Br17 0.01880 0.00323 -0.00388
Br18 0.01844 -0.00324 -0.00400
Br19 0.01268 -0.01133 -0.02333
Br20 0.01237 0.01109 -0.02334
Br21 0.17374 -0.00422 0.09570
Br22 -0.16690 0.00467 0.07727
Br23 0.00144 -0.00400 -0.00715
Br24 0.00143 0.00353 -0.00644
Br25 -0.17372 -0.00667 -0.09722
Br26 0.16692 0.00856 -0.08077
Br27 0.00167 0.00432 0.00598
Br28 -0.00332 -0.00348 0.00620
Br29 0.18176 0.00501 0.09791
Br30 -0.18200 -0.00280 0.09819
Br31 -0.00113 -0.00707 -0.00951
Br32 0.00203 0.00679 -0.01004
Ba1 0.01424 -0.01013 -0.01488
Ba2 -0.01398 -0.01063 0.02207
Ba3 0.01433 0.01017 -0.01532
Ba4 -0.01371 0.01058 0.02219

strain xx -1%
b1 4×4×2 -0.99516636 176.99390380 175.99873744
b2 4×4×2 -0.49582624 185.49475025 184.99892401
b3 4×4×2 -0.02447265 186.02264240 185.99816975
stress -0.6641 -0.0993 -0.3009 -0.0003 -0.0247 -0.0035
Ge1 0.00939 -0.00825 0.18982
Ge2 -0.01215 -0.00764 -0.19751
Ge3 -0.00025 0.00111 0.19863
Ge4 0.00949 0.00934 0.18946
Ge5 -0.01011 0.00764 -0.19848
Ge6 0.00088 -0.00169 0.19864
Br1 0.02241 -0.00351 0.00308
Br2 0.01230 -0.01456 -0.02091
Br3 0.01233 0.01422 -0.02133
Br4 0.02262 0.00352 0.00351
Br5 -0.18497 -0.00476 -0.10512
Br6 0.17998 0.00407 -0.08624
Br7 0.00049 0.00428 0.00739
Br8 -0.00074 -0.00390 0.00778
Br9 0.18467 -0.00022 0.10641
Br10 -0.17992 0.00085 0.08730
Br11 -0.00061 -0.00539 -0.00601
Br12 0.00197 0.00510 -0.00603
Br13 -0.19493 -0.00238 -0.10729
Br14 0.19366 0.00464 -0.10673
Br15 0.00192 0.00740 0.00985
Br16 -0.00131 -0.00807 0.00892
Br17 -0.02282 -0.00351 0.00130
Br18 -0.02234 0.00351 -0.00071
Br19 -0.01218 0.01399 0.02408
Br20 -0.01213 -0.01400 0.02405
Br21 -0.18484 0.00522 -0.10538
Br22 0.18006 -0.00481 -0.08649
Br23 -0.00079 0.00349 0.00814
Br24 0.00042 -0.00475 0.00732
Br25 0.18503 0.00847 0.10591
Br26 -0.17898 -0.00913 0.08794
Br27 -0.00231 -0.00401 -0.00555
Br28 0.00368 0.00488 -0.00616
Br29 -0.19412 -0.00488 -0.10738
Br30 0.19427 0.00377 -0.10730
Br31 0.00208 0.00609 0.00907
Br32 -0.00158 -0.00657 0.00946
Ba1 -0.01669 0.00919 0.01558
Ba2 0.01642 0.01089 -0.02213
Ba3 -0.01630 -0.00919 0.01551
Ba4 0.01603 -0.01044 -0.02240

strain yy +1%
b1 4×4×2 -0.99515701 176.99390380 175.99874679
b2 4×4×2 -0.49586187 185.49475025 184.99888837
b3 4×4×2 -0.02447411 186.02264240 185.99816828
stress 0.0934 0.6599 0.2691 0.0001 0.0025 -0.0051
Ge1 0.00004 -0.00549 0.18358
Ge2 -0.00233 -0.00346 -0.18985
Ge3 -0.00045 0.00227 0.18049
Ge4 0.00005 0.00697 0.18315
Ge5 -0.00126 0.00404 -0.19134
Ge6 0.00053 -0.00231 0.18082
Br1 0.00381 -0.02711 -0.03238
Br2 -0.01384 -0.01307 0.01551
Br3 -0.01372 0.01305 0.01517
Br4 0.00371 0.02700 -0.03205
Br5 0.00000 -0.00174 0.00457
Br6 0.00231 -0.00401 0.00745
Br7 -0.00453 -0.17735 -0.09626
Br8 0.00271 0.18294 -0.09695
Br9 0.00018 -0.00086 -0.00427
Br10 -0.00227 -0.00517 -0.00653
Br11 -0.00643 0.18221 0.10037
Br12 0.00969 -0.17937 0.09999
Br13 0.00419 -0.00110 0.00893
Br14 -0.00442 0.00222 0.00935
Br15 0.00558 -0.18367 -0.09971
Br16 -0.00498 0.17957 -0.09975
Br17 -0.00374 -0.02701 0.03635
Br18 -0.00393 0.02695 0.03520
Br19 0.01405 0.01258 -0.01243
Br20 0.01383 -0.01279 -0.01241
Br21 0.00001 0.00200 0.00431
Br22 0.00228 0.00371 0.00730
Br23 0.00131 -0.18363 -0.09653
Br24 -0.00315 0.17653 -0.09620
Br25 -0.00002 0.00351 -0.00442
Br26 -0.00177 0.00226 -0.00712
Br27 -0.00077 0.18038 0.10064
Br28 0.00364 -0.18299 0.10025
Br29 0.00450 -0.00102 0.00878
Br30 -0.00452 0.00194 0.00900
Br31 0.00441 -0.18176 -0.09967
Br32 -0.00427 0.18337 -0.09997
Ba1 -0.02590 0.01855 -0.01422
Ba2 0.02557 0.02002 0.00762
Ba3 -0.02563 -0.01846 -0.01459
Ba4 0.02554 -0.01970 0.00780

strain yy -1%
b1 4×4×2 -0.99352983 176.99390380 176.00037397
b2 4×4×2 -0.49487612 185.49475025 184.99987413
b3 4×4×2 -0.02082958 186.02264240 186.00181281
stress -0.0987 -0.7103 -0.2882 -0.0004 -0.0040 0.0059
Ge1 -0.00415 0.00661 -0.20035
Ge2 0.00252 0.00500 0.20728
Ge3 0.00013 -0.00443 -0.19428
Ge4 -0.00429 -0.00624 -0.20085
Ge5 0.00239 -0.00372 0.20901
Ge6 -0.00056 0.00133 -0.19468
Br1 -0.00652 0.03167 0.03706
Br2 0.01332 0.01449 -0.01442
Br3 0.01318 -0.01483 -0.01448
Br4 -0.00660 -0.03154 0.03723
Br5 0.00028 0.00150 -0.00611
Br6 -0.00088 0.00372 -0.00914
Br7 0.00656 0.18939 0.10525
Br8 -0.00194 -0.19580 0.10552
Br9 -0.00057 -0.00042 0.00508
Br10 0.00197 0.00547 0.00695
Br11 0.00705 -0.19698 -0.10874
Br12 -0.01098 0.19186 -0.10828
Br13 -0.00470 0.00271 -0.00966
Br14 0.00459 -0.00148 -0.00935
Br15 -0.00578 0.19757 0.10881
Br16 0.00555 -0.19410 0.10756
Br17 0.00611 0.03216 -0.04149
Br18 0.00641 -0.03210 -0.04239
Br19 -0.01347 -0.01467 0.01215
Br20 -0.01349 0.01462 0.01209
Br21 0.00027 -0.00178 -0.00640
Br22 -0.00084 -0.00362 -0.00936
Br23 -0.00078 0.19576 0.10587
Br24 0.00541 -0.18958 0.10520
Br25 -0.00016 -0.00303 0.00544
Br26 0.00139 -0.00197 0.00710
Br27 0.00059 -0.19260 -0.10877
Br28 -0.00400 0.19737 -0.10888
Br29 -0.00468 0.00189 -0.01004
Br30 0.00460 -0.00155 -0.00989
Br31 -0.00425 0.19340 0.10780
Br32 0.00558 -0.19603 0.10802
Ba1 0.02761 -0.02222 0.01371
Ba2 -0.02729 -0.02250 -0.00643
Ba3 0.02780 0.02218 0.01356
Ba4 -0.02737 0.02253 -0.00674

strain zz +1%
b1 4×4×2 -0.99435667 176.99390380 175.99954713
b2 4×4×2 -0.49530520 185.49475025 184.99944505
b3 4×4×2 -0.02265480 186.02264240 185.99998760
stress 0.2822 0.2693 0.4320 0.0002 0.0177 -0.0012
Ge1 -0.00118 0.00704 -0.00880
Ge2 -0.00141 0.00612 0.01971
Ge3 -0.00041 -0.00322 -0.01009
Ge4 -0.00114 -0.00645 -0.00921
Ge5 0.00045 -0.00556 0.01994
Ge6 0.00028 0.00128 -0.00951
Br1 -0.00786 -0.00811 -0.03577
Br2 0.00986 -0.00603 0.03422
Br3 0.00994 0.00598 0.03314
Br4 -0.00782 0.00804 -0.03559
Br5 0.07533 0.00464 0.07336
Br6 -0.07292 -0.00427 0.05387
Br7 -0.00387 -0.08147 -0.07399
Br8 0.00015 0.07819 -0.06982
Br9 -0.07545 0.00152 -0.07391
Br10 0.07285 -0.00174 -0.05318
Br11 -0.00507 0.08071 0.06755
Br12 0.01001 -0.08369 0.07025
Br13 0.07863 0.00251 0.07098
Br14 -0.07896 -0.00195 0.07180
Br15 0.00650 -0.08127 -0.06630
Br16 -0.00591 0.08227 -0.06935
Br17 0.00806 -0.00783 0.03547
Br18 0.00732 0.00783 0.03492
Br19 -0.00987 0.00581 -0.03339
Br20 -0.01001 -0.00587 -0.03348
Br21 0.07537 -0.00501 0.07323
Br22 -0.07290 0.00460 0.05369
Br23 -0.00123 -0.07839 -0.06910
Br24 -0.00247 0.08106 -0.07414
Br25 -0.07462 -0.00684 -0.07320
Br26 0.07341 0.00734 -0.05561
Br27 -0.00236 0.08417 0.06994
Br28 0.00687 -0.08068 0.06676
Br29 0.07887 0.00323 0.07095
Br30 -0.07879 -0.00183 0.07094
Br31 0.00573 -0.08338 -0.06897
Br32 -0.00550 0.08178 -0.06743
Ba1 0.00896 0.00876 -0.01547
Ba2 -0.00899 0.00934 0.01589
Ba3 0.00929 -0.00907 -0.01542
Ba4 -0.00915 -0.00957 0.01511

strain zz -1%
b1 4×4×2 -0.99431918 176.99390380 175.99958462
b2 4×4×2 -0.49543438 185.49475025 184.99931587
b3 4×4×2 -0.02263856 186.02264240 186.00000384
stress -0.2992 -0.2878 -0.4480 -0.0004 -0.0216 0.0015
Ge1 -0.00225 -0.00708 0.00892
Ge2 0.00093 -0.00540 -0.01996
Ge3 0.00009 0.00168 0.01363
Ge4 -0.00241 0.00846 0.00840
Ge5 -0.00010 0.00669 -0.02009
Ge6 -0.00028 -0.00267 0.01295
Br1 0.00661 0.00733 0.04075
Br2 -0.01179 0.00496 -0.03396
Br3 -0.01191 -0.00528 -0.03317
Br4 0.00638 -0.00726 0.04107
Br5 -0.07848 -0.00551 -0.07561
Br6 0.07782 0.00427 -0.05357
Br7 0.00558 0.08533 0.07629
Br8 0.00085 -0.08177 0.07117
Br9 0.07853 -0.00302 0.07539
Br10 -0.07658 0.00189 0.05143
Br11 0.00539 -0.08605 -0.06819
Br12 -0.01086 0.08747 -0.07115
Br13 -0.08243 -0.00128 -0.07279
Br14 0.08245 0.00310 -0.07290
Br15 -0.00658 0.08556 0.06752
Br16 0.00634 -0.08783 0.06956
Br17 -0.00722 0.00761 -0.04088
Br18 -0.00630 -0.00764 -0.04242
Br19 0.01185 -0.00541 0.03388
Br20 0.01174 0.00520 0.03393
Br21 -0.07852 0.00593 -0.07604
Br22 0.07783 -0.00488 -0.05376
Br23 0.00201 0.08117 0.07119
Br24 0.00442 -0.08598 0.07648
Br25 0.07782 0.00840 0.07487
Br26 -0.07730 -0.00784 0.05365
Br27 0.00241 -0.08755 -0.07054
Br28 -0.00738 0.08550 -0.06758
Br29 -0.08236 -0.00279 -0.07330
Br30 0.08216 0.00259 -0.07289
Br31 -0.00553 0.08596 0.06945
Br32 0.00677 -0.08498 0.06766
Ba1 -0.00972 -0.00918 0.01723
Ba2 0.00975 -0.00851 -0.01703
Ba3 -0.00958 0.00958 0.01663
Ba4 0.00985 0.00922 -0.01622

strain yz +2%
b1 4×4×2 -0.99418689 176.99390380 175.99971692
b2 4×4×2 -0.50407053 185.49475025 184.99067972
b3 4×4×2 -0.02254928 186.02264240 186.00009312
stress -0.0041 -0.0270 -0.0140 0.5638 -0.0051 -0.0030
Ge1 0.01777 0.34954 -0.00003
Ge2 0.03327 -0.34590 0.02652
Ge3 -0.01665 0.34168 -0.01588
Ge4 -0.02010 0.34987 -0.03015
Ge5 -0.00281 -0.34922 0.00147
Ge6 -0.01348 0.34223 -0.00878
Br1 0.00784 -0.06837 -0.00357
Br2 -0.00695 0.02057 -0.01300
Br3 0.00526 0.02085 0.01214
Br4 -0.00939 -0.07044 0.00850
Br5 0.00697 0.03641 0.01163
Br6 0.00222 0.03975 -0.00837
Br7 -0.00786 -0.19382 -0.16801
Br8 -0.00369 -0.21808 0.17871
Br9 0.00306 -0.03864 0.00696
Br10 -0.00212 -0.04206 -0.00094
Br11 -0.00182 0.19544 0.17055
Br12 -0.00824 0.21491 -0.18661
Br13 0.00463 0.03884 0.00412
Br14 0.00571 0.03895 -0.00626
Br15 -0.00136 -0.19833 -0.17256
Br16 0.00052 -0.21990 0.18898
Br17 0.00937 0.07119 -0.00830
Br18 -0.00761 0.06756 0.00249
Br19 0.00670 -0.02086 0.01370
Br20 -0.00567 -0.02092 -0.01171
Br21 -0.00851 0.03705 -0.01487
Br22 -0.00100 0.04027 0.00644
Br23 0.00323 -0.19691 -0.16367
Br24 0.00905 -0.21568 0.18427
Br25 -0.01092 -0.03778 -0.01756
Br26 -0.00616 -0.04161 0.01455
Br27 0.00806 0.19405 0.17351
Br28 0.00304 0.21883 -0.18389
Br29 0.00388 0.03856 0.00509
Br30 0.00433 0.03881 -0.00515
Br31 -0.00086 -0.19743 -0.17519
Br32 -0.00042 -0.21970 0.18668
Ba1 -0.01076 -0.01574 0.01144
Ba2 -0.01109 0.01072 0.00596
Ba3 0.01155 -0.01044 -0.00691
Ba4 0.01100 0.01569 -0.01228

strain yz -2%
b1 4×4×2 -0.99447412 176.99390380 175.99942968
b2 4×4×2 -0.48665737 185.49475025 185.00809288
b3 4×4×2 -0.02270648 186.02264240 185.99993592
stress -0.0048 -0.0281 -0.0152 -0.5640 0.0035 0.0038
Ge1 -0.02186 -0.34887 -0.02924
Ge2 -0.03315 0.34729 0.00123
Ge3 0.01634 -0.34325 -0.00759
Ge4 0.01587 -0.34857 -0.00006
Ge5 0.00388 0.34986 0.02658
Ge6 0.01340 -0.34360 -0.01495
Br1 -0.00921 0.07056 0.00837
Br2 0.00583 -0.02132 0.01185
Br3 -0.00642 -0.02056 -0.01362
Br4 0.00782 0.06825 -0.00318
Br5 -0.00796 -0.03704 -0.01374
Br6 -0.00023 -0.04041 0.00570
Br7 0.01010 0.21527 0.18407
Br8 0.00449 0.19655 -0.16430
Br9 -0.00220 0.03749 -0.00558
Br10 0.00119 0.04152 0.00239
Br11 0.00274 -0.21908 -0.18386
Br12 0.00647 -0.19306 0.17254
Br13 -0.00617 -0.03762 -0.00538
Br14 -0.00449 -0.03771 0.00572
Br15 0.00076 0.22102 0.18670
Br16 0.00038 0.19599 -0.17550
Br17 -0.00835 -0.06843 0.00292
Br18 0.00871 -0.07034 -0.00985
Br19 -0.00551 0.02091 -0.01181
Br20 0.00658 0.02062 0.01354
Br21 0.00752 -0.03638 0.01221
Br22 0.00300 -0.03990 -0.00948
Br23 -0.00253 0.21763 0.17878
Br24 -0.00669 0.19319 -0.16813
Br25 0.01208 0.03918 0.01920
Br26 0.00521 0.04166 -0.01366
Br27 -0.00797 -0.21559 -0.18739
Br28 -0.00388 -0.19572 0.17046
Br29 -0.00511 -0.03833 -0.00688
Br30 -0.00321 -0.03793 0.00372
Br31 0.00070 0.21837 0.18889
Br32 0.00215 0.19808 -0.17343
Ba1 0.01075 0.01031 -0.00587
Ba2 0.01115 -0.01496 -0.01064
Ba3 -0.01111 0.01596 0.01193
Ba4 -0.01106 -0.01104 0.00735

strain xz +2%
b1 4×4×2 -0.98559968 176.99390380 176.00830413
b2 4×4×2 -0.49531330 185.49475025 184.99943695
b3 4×4×2 -0.02267302 186.02264240 185.99996938
stress 0.0164 0.0006 0.0229 -0.0044 0.5677 0.0000
Ge1 -0.31366 0.01971 -0.00083
Ge2 0.31703 0.03900 -0.00053
Ge3 -0.35151 -0.02449 0.01588
Ge4 -0.31395 -0.01670 -0.00121
Ge5 0.31889 0.00286 0.00233
Ge6 -0.35115 -0.01905 0.01669
Br1 -0.00559 0.00561 -0.01362
Br2 0.03772 -0.01200 0.02377
Br3 0.03816 0.01131 0.02387
Br4 -0.00605 -0.00578 -0.01325
Br5 0.19839 0.00699 0.16137
Br6 0.18069 0.00082 -0.16193
Br7 -0.03662 -0.00794 -0.00574
Br8 -0.03800 -0.00610 0.00322
Br9 -0.19931 0.00216 -0.16018
Br10 -0.17972 -0.00256 0.15889
Br11 0.03614 -0.00978 -0.01538
Br12 0.03503 -0.01109 0.01938
Br13 0.19789 0.00557 0.16542
Br14 0.21911 0.00627 -0.18085
Br15 -0.03383 0.00489 0.01477
Br16 -0.03261 0.00307 -0.01405
Br17 0.00514 0.00608 0.01403
Br18 0.00692 -0.00586 0.01178
Br19 -0.03796 0.01141 -0.02346
Br20 -0.03793 -0.01144 -0.02339
Br21 0.19836 -0.00749 0.16112
Br22 0.18077 -0.00177 -0.16208
Br23 -0.03805 0.00413 0.00118
Br24 -0.03646 0.00582 -0.00329
Br25 -0.19865 -0.01054 -0.15915
Br26 -0.18115 -0.00606 0.15909
Br27 0.03553 0.00157 -0.00951
Br28 0.03565 0.00166 0.01199
Br29 0.19776 0.00609 0.16535
Br30 0.21915 0.00526 -0.18077
Br31 -0.03356 0.00446 0.01262
Br32 -0.03307 0.00291 -0.01382
Ba1 -0.03594 -0.00238 0.01520
Ba2 0.03600 -0.00202 -0.01476
Ba3 -0.03597 0.00306 0.01516
Ba4 0.03642 0.00232 -0.01530

strain xz -2%
b1 4×4×2 0.99690451 176.99390380 177.99080831
b2 4×4×2 -0.49542822 185.49475025 184.99932203
b3 4×4×2 -0.02265823 186.02264240 185.99998416
stress -0.0715 -0.0125 -0.0556 0.0042 -0.5734 -0.0004
Ge1 0.31267 -0.02075 0.03032
Ge2 -0.31998 -0.03935 -0.02909
Ge3 0.35114 0.02313 0.01618
Ge4 0.31284 0.01969 0.02977
Ge5 -0.32096 -0.00090 -0.03202
Ge6 0.35116 0.01762 0.01535
Br1 0.00565 -0.00641 0.01265
Br2 -0.03998 0.01074 -0.02791
Br3 -0.04046 -0.01048 -0.02846
Br4 0.00591 0.00657 0.01280
Br5 -0.21865 -0.00781 -0.17986
Br6 -0.16049 -0.00077 0.14716
Br7 0.03809 0.00958 0.00720
Br8 0.03881 0.00442 -0.00215
Br9 0.21950 -0.00306 0.17804
Br10 0.16080 0.00249 -0.14557
Br11 -0.03517 0.00601 0.01505
Br12 -0.03616 0.01310 -0.01959
Br13 -0.21963 -0.00471 -0.18078
Br14 -0.19771 -0.00459 0.16609
Br15 0.03333 -0.00239 -0.01406
Br16 0.03355 -0.00677 0.01359
Br17 -0.00568 -0.00628 -0.01336
Br18 -0.00715 0.00605 -0.01335
Br19 0.04029 -0.01086 0.02849
Br20 0.04001 0.01060 0.02837
Br21 -0.21862 0.00840 -0.18017
Br22 -0.16055 0.00138 0.14694
Br23 0.03871 -0.00324 0.00064
Br24 0.03806 -0.00850 0.00478
Br25 0.21890 0.01240 0.17698
Br26 0.16199 0.00508 -0.14591
Br27 -0.03478 -0.00301 0.00966
Br28 -0.03639 0.00157 -0.01251
Br29 -0.21915 -0.00616 -0.18127
Br30 -0.19784 -0.00424 0.16523
Br31 0.03332 -0.00384 -0.01283
Br32 0.03474 -0.00424 0.01351
Ba1 0.03495 -0.00251 -0.01057
Ba2 -0.03495 -0.00165 0.01064
Ba3 0.03540 0.00191 -0.01105
Ba4 -0.03549 0.00176 0.01107

strain xy +2%
b1 4×4×2 -0.99431977 176.99390380 175.99958404
b2 4×4×2 -0.49535342 185.49475025 184.99939682
b3 4×4×2 -0.02258987 186.02264240 186.00005253
stress 0.0037 -0.0181 -0.0056 -0.0035 -0.0006 0.2258
Ge1 0.00924 0.00664 0.02089
Ge2 0.00938 -0.00698 0.04024
Ge3 -0.00301 -0.00168 -0.02190
Ge4 -0.01304 0.00714 -0.01932
Ge5 -0.00889 -0.00584 0.00213
Ge6 0.00177 0.00044 -0.01625
Br1 0.01828 0.02218 0.01051
Br2 0.02284 -0.02101 -0.00473
Br3 -0.02061 -0.01910 0.00351
Br4 -0.02060 0.02053 -0.00773
Br5 0.01134 0.02519 0.00883
Br6 -0.01358 -0.02225 0.00265
Br7 -0.02644 -0.01162 -0.00831
Br8 0.02819 0.00444 -0.00384
Br9 0.00057 -0.02584 0.00525
Br10 -0.00606 0.02191 0.00038
Br11 0.02944 -0.01487 -0.00621
Br12 -0.02854 0.02165 -0.01127
Br13 0.00714 0.02949 0.00568
Br14 -0.00882 -0.02828 0.00541
Br15 -0.03005 0.01329 0.00354
Br16 0.03020 -0.01289 0.00425
Br17 0.02032 -0.02021 0.00783
Br18 -0.01842 -0.02249 -0.01150
Br19 -0.02270 0.02077 0.00470
Br20 0.02060 0.01903 -0.00374
Br21 -0.01104 0.02541 -0.01215
Br22 0.01511 -0.02156 -0.00582
Br23 -0.02729 0.00041 0.00268
Br24 0.02773 -0.00829 0.00722
Br25 -0.01843 -0.02549 -0.01364
Br26 0.02384 0.02275 -0.00892
Br27 0.02731 -0.00299 0.00286
Br28 -0.02892 0.01078 -0.00148
Br29 0.01001 0.02949 0.00537
Br30 -0.00736 -0.02859 0.00509
Br31 -0.02948 0.00980 0.00360
Br32 0.02999 -0.01154 0.00289
Ba1 -0.02843 -0.05372 -0.00833
Ba2 -0.03306 0.05773 -0.01051
Ba3 0.03309 -0.05714 0.01103
Ba4 0.02838 0.05328 0.00912

strain xy -2%
b1 4×4×2 -0.99435842 176.99390380 175.99954538
b2 4×4×2 -0.49538100 185.49475025 184.99936925
b3 4×4×2 -0.02270301 186.02264240 185.99993939
stress -0.0100 0.0038 -0.0002 0.0032 -0.0010 -0.2259
Ge1 -0.01267 -0.00614 -0.02123
Ge2 -0.00999 0.00798 -0.03956
Ge3 0.00267 -0.00007 0.02494
Ge4 0.00949 -0.00572 0.01804
Ge5 0.00940 0.00647 -0.00135
Ge6 -0.00178 -0.00162 0.01923
Br1 -0.02047 -0.02048 -0.00772
Br2 -0.02103 0.01899 0.00441
Br3 0.02239 0.02073 -0.00424
Br4 0.01823 -0.02225 0.01101
Br5 -0.01009 -0.02543 -0.01125
Br6 0.01376 0.02141 -0.00474
Br7 0.02765 0.01037 0.00871
Br8 -0.02713 -0.00337 0.00380
Br9 -0.00203 0.02469 -0.00355
Br10 0.00701 -0.02231 0.00054
Br11 -0.02952 0.01390 0.00648
Br12 0.02858 -0.02247 0.01154
Br13 -0.00604 -0.02808 -0.00615
Br14 0.00740 0.02922 -0.00515
Br15 0.03044 -0.01348 -0.00306
Br16 -0.03021 0.01198 -0.00501
Br17 -0.01846 0.02247 -0.01110
Br18 0.02030 0.02019 0.00625
Br19 0.02094 -0.01941 -0.00356
Br20 -0.02259 -0.02062 0.00483
Br21 0.01228 -0.02517 0.00917
Br22 -0.01492 0.02218 0.00335
Br23 0.02802 -0.00227 -0.00196
Br24 -0.02619 0.00852 -0.00680
Br25 0.01739 0.02616 0.01569
Br26 -0.02299 -0.02207 0.00936
Br27 -0.02730 0.00453 -0.00216
Br28 0.02884 -0.01044 0.00155
Br29 -0.00863 -0.02873 -0.00638
Br30 0.00587 0.02908 -0.00572
Br31 0.03007 -0.01194 -0.00413
Br32 -0.02912 0.01286 -0.00349
Ba1 0.03270 0.05735 0.01039
Ba2 0.02883 -0.05288 0.00911
Ba3 -0.02836 0.05358 -0.00947
Ba4 -0.03273 -0.05773 -0.01065
```

A change of one cycle is a polarisation of one electron's charge times that vector over the volume. For the strain xx the phases change by 0.00166, 0.00092, 0.00366 over 2%. Multiplying by the unstrained vectors, dividing by 1490.60 Å³ and by the strain, and taking 1 e/Å² as 16.022 C/m² gives 0.001, 0.000, 0.043 C/m² along x, y and z. Here and below a 3×6 matrix has the polarisation along x, y and z as rows and the strains xx, yy, zz, yz, xz and xy as columns. With the atoms held, and averaged over the symmetry, the piezoelectric tensor e in C/m² is:

```
 0.001   0.000   0.000   0.000   0.039   0.000
 0.000   0.000   0.001  -0.039   0.000   0.000
 0.043  -0.043   0.000   0.001   0.000   0.001
```

Real atoms don't stay put. The strain's forces on them, Λ, shift them by Φ⁻¹Λ, where Φ is the force constants, and the Born charges turn those shifts into a polarisation. The shifts, in Å for a strain of 1, are the following for one atom of each site, along x, y and z:

| Site | xx | yy | zz | yz | xz | xy |
| --- | --- | --- | --- | --- | --- | --- |
| Ge1 | -1.49 0.48 -1.02 | -0.31 0.37 -0.46 | -0.44 0.03 -1.90 | 0.48 0.76 0.17 | -0.71 0.90 -0.09 | 0.33 0.34 -0.19 |
| Ge2 | 1.69 0.15 1.20 | 0.31 0.24 1.02 | 0.41 0.22 2.63 | -0.79 -0.23 0.23 | 1.75 -1.30 0.17 | 0.46 -0.40 -0.29 |
| Ge3 | -0.29 0.26 -0.42 | -0.05 0.18 -0.85 | 0.00 0.05 -1.26 | 0.95 -1.49 0.14 | -1.37 0.94 0.01 | -0.01 0.16 0.12 |
| Ge4 | -1.51 -0.09 -1.04 | -0.32 -0.29 -0.48 | -0.44 -0.03 -1.90 | 0.02 0.83 -0.20 | -0.81 1.22 -0.18 | -0.39 0.35 0.18 |
| Ge5 | 1.62 -0.62 1.24 | 0.38 -0.44 1.05 | 0.49 0.10 2.65 | -0.87 -0.09 -0.21 | 1.33 -1.26 0.12 | -0.29 -0.39 0.10 |
| Ge6 | -0.25 0.11 -0.39 | -0.06 -0.13 -0.75 | -0.02 0.07 -1.14 | 0.87 -1.46 -0.10 | -1.34 1.05 -0.02 | -0.17 0.14 0.19 |
| Br1 | -1.73 -0.76 0.33 | -0.29 -1.04 -1.06 | -0.40 -0.28 -0.97 | -0.25 -1.06 0.24 | 0.27 0.00 -0.03 | 0.57 0.30 -0.07 |
| Br2 | -0.47 0.62 0.27 | -0.87 -0.75 -0.39 | 0.13 0.02 1.16 | -0.41 1.58 0.20 | 1.28 -0.92 0.77 | 0.01 -0.27 -0.24 |
| Br3 | -0.46 -0.86 0.28 | -0.87 0.80 -0.36 | 0.17 -0.38 1.03 | -0.19 1.60 -0.08 | 1.32 -0.51 0.82 | 0.07 -0.28 0.09 |
| Br4 | -1.71 0.54 0.27 | -0.29 1.11 -1.05 | -0.35 -0.13 -1.00 | 0.11 -1.18 -0.30 | 0.34 -1.25 -0.28 | -0.56 0.31 -0.02 |
| Br5 | -0.20 -0.65 -0.29 | -0.46 -0.62 -0.30 | -0.70 0.15 -0.27 | -0.44 1.10 0.51 | 0.16 0.72 0.21 | -0.60 0.83 0.61 |
| Br6 | -3.30 0.37 -1.08 | -0.31 -0.39 -0.53 | -1.03 -0.32 -1.50 | -0.39 1.65 -0.79 | -0.05 1.02 -0.82 | -0.60 0.01 -0.15 |
| Br7 | -0.61 0.13 -0.57 | -0.04 -1.59 -0.29 | -0.44 -0.39 -2.58 | -0.01 -0.08 -0.49 | -1.54 0.92 -0.11 | -0.90 0.23 -0.06 |
| Br8 | -1.51 0.43 -1.07 | -0.43 1.88 -0.95 | 0.16 0.23 -2.83 | 0.22 -0.12 0.78 | -1.79 0.91 -0.09 | 0.72 0.29 -0.29 |
| Br9 | 0.23 -1.05 0.63 | 0.50 -0.73 0.91 | 0.74 -0.29 1.02 | -1.09 0.25 0.18 | -0.10 -2.06 0.40 | -0.54 -1.09 0.53 |
| Br10 | 3.30 -0.42 1.10 | 0.34 -0.65 1.05 | 1.08 0.46 2.27 | -1.02 -0.24 -0.43 | 0.21 -2.18 0.20 | -0.47 0.01 -0.21 |
| Br11 | 1.65 0.31 0.91 | 0.88 2.04 1.22 | -0.72 0.70 3.15 | -1.11 -0.16 2.10 | 2.52 -0.50 -1.16 | 0.82 -0.32 -0.49 |
| Br12 | 0.83 -0.04 1.05 | -0.43 -1.96 0.67 | 1.07 -0.55 2.78 | -1.32 -0.25 -1.70 | 2.27 -0.52 1.49 | -0.65 -0.19 -0.06 |
| Br13 | 1.32 0.32 -0.08 | -0.05 -0.37 -0.79 | 0.26 0.64 -0.34 | 0.70 -1.27 0.16 | -0.75 2.08 0.89 | -0.19 1.01 0.24 |
| Br14 | -2.16 0.27 -0.52 | -0.14 0.34 -0.86 | -0.34 -0.50 -0.38 | 0.70 -1.45 -0.38 | -0.75 1.78 -0.93 | -0.22 -0.54 0.15 |
| Br15 | -0.19 0.03 -0.02 | -0.31 -1.72 -0.87 | 0.82 -0.57 -1.58 | 0.98 -1.62 -1.62 | -1.85 0.12 1.39 | -0.58 0.15 0.21 |
| Br16 | 0.02 0.28 -0.40 | 0.30 2.12 -0.80 | -0.64 0.75 -1.50 | 1.15 -1.59 1.93 | -1.58 0.16 -1.31 | 0.45 0.06 0.05 |
| Br17 | 1.87 -0.80 -0.12 | 0.33 -1.05 1.65 | 0.45 -0.30 1.69 | -0.61 2.71 0.35 | 0.39 -0.12 0.17 | 0.61 -0.48 -0.09 |
| Br18 | 1.88 0.51 -0.09 | 0.33 1.11 1.62 | 0.30 -0.14 1.81 | -0.39 2.56 -0.34 | 0.62 -1.38 0.12 | -0.51 -0.48 -0.03 |
| Br19 | 0.62 -0.84 -0.09 | 0.90 0.81 0.94 | -0.16 -0.38 -0.35 | -0.19 -0.11 -0.16 | -0.45 -0.40 -0.87 | 0.05 0.10 0.12 |
| Br20 | 0.61 0.64 -0.07 | 0.90 -0.75 0.94 | -0.15 0.02 -0.36 | -0.36 -0.15 -0.02 | -0.54 -0.78 -0.75 | 0.00 0.11 -0.21 |
| Br21 | -0.15 0.93 -0.32 | -0.44 0.74 -0.31 | -0.71 -0.39 -0.29 | 0.84 1.10 -0.45 | 0.48 0.84 -0.06 | 0.54 0.81 -0.62 |
| Br22 | -3.26 -0.02 -1.02 | -0.30 0.43 -0.51 | -1.02 0.48 -1.49 | 0.75 1.61 0.60 | 0.24 0.89 -0.45 | 0.55 0.02 0.13 |
| Br23 | -1.53 0.02 -1.17 | -0.40 -1.78 -0.98 | -0.10 -0.20 -2.86 | 0.38 -0.02 -0.85 | -1.75 1.48 -0.53 | -0.77 0.27 0.31 |
| Br24 | -0.57 0.32 -0.53 | -0.08 1.67 -0.30 | -0.15 0.42 -2.54 | 0.72 0.02 0.50 | -1.33 1.51 0.18 | 0.82 0.27 0.09 |
| Br25 | 0.39 0.40 0.44 | 0.44 0.99 0.83 | 0.65 -0.51 1.09 | -0.42 0.21 -0.46 | 0.84 -1.94 -0.21 | 0.62 -0.91 -0.68 |
| Br26 | 3.49 -0.55 1.23 | 0.36 -0.21 1.12 | 0.90 1.12 2.13 | -0.42 -0.31 0.79 | 1.03 -2.10 0.82 | 0.69 -0.12 0.01 |
| Br27 | 1.04 -0.13 0.51 | 0.15 1.78 0.57 | -0.65 0.92 2.79 | -0.58 -0.03 1.64 | 2.50 -0.31 -1.39 | 0.67 -0.24 -0.12 |
| Br28 | 1.56 -0.44 1.51 | 0.49 -2.12 1.41 | 0.99 -0.44 3.12 | -0.83 0.05 -2.00 | 2.59 -0.33 1.62 | -0.45 -0.21 0.33 |
| Br29 | 1.29 0.23 -0.10 | -0.05 -0.19 -0.85 | 0.21 0.52 -0.36 | 0.86 -1.49 0.31 | -0.80 1.64 0.94 | 0.06 0.99 0.05 |
| Br30 | -2.20 0.53 -0.54 | -0.12 0.48 -0.96 | -0.34 -0.45 -0.53 | 0.85 -1.37 -0.02 | -0.82 1.89 -0.96 | 0.01 -0.55 0.19 |
| Br31 | -0.06 -0.22 0.14 | -0.28 -2.17 -0.55 | 0.84 -0.61 -1.40 | 1.24 -1.61 -1.80 | -1.54 0.21 1.39 | -0.65 0.08 0.33 |
| Br32 | -0.01 0.03 -0.51 | 0.24 1.73 -0.84 | -0.87 0.71 -1.45 | 1.01 -1.62 1.61 | -1.89 0.23 -1.41 | 0.36 0.00 0.03 |
| Ba1 | 0.46 -0.03 -1.23 | -0.93 0.17 -0.79 | 0.12 -0.06 -0.56 | -0.31 -0.15 0.37 | -0.33 -0.71 0.66 | -0.31 -0.60 -0.09 |
| Ba2 | -0.32 -0.05 1.46 | 0.96 0.16 1.36 | -0.13 -0.05 1.28 | -0.39 1.62 0.17 | 1.10 -0.80 -0.45 | -0.31 0.42 -0.09 |
| Ba3 | 0.45 -0.18 -1.24 | -0.93 -0.10 -0.83 | 0.12 -0.32 -0.49 | -0.19 -0.13 -0.28 | -0.31 -0.53 0.53 | 0.36 -0.60 -0.02 |
| Ba4 | -0.30 -0.20 1.40 | 0.97 -0.11 1.37 | -0.12 -0.30 1.25 | -0.26 1.63 -0.31 | 1.14 -0.61 -0.80 | 0.37 0.43 -0.03 |

They add this to e, in C/m²:

```
-0.001   0.001   0.001   0.000  -0.034   0.000
 0.000   0.000   0.001   0.037  -0.003   0.000
-0.040   0.038  -0.001  -0.001   0.000   0.001
```

So the whole tensor is:

```
 0.000   0.001   0.000   0.001   0.005   0.000
 0.000  -0.001   0.002  -0.002  -0.002   0.000
 0.003  -0.004  -0.001   0.000   0.000   0.002
```

Its largest entry has a size of 0.00 ± 0.01 C/m². None of the tests changes it in these digits.

The same shifts lower the elastic constants by ΛᵀΦ⁻¹Λ/V, from a mean of 58.9 GPa for C₁₁, C₂₂ and C₃₃ with the atoms held to 17.1. At zero field, in GPa, they are:

```
18.6   8.5   8.0   0.2   1.5  -0.3
 8.5  17.2   4.9   0.0   0.3   0.4
 8.0   4.9  15.6   0.1   0.3   0.2
 0.2   0.0   0.1   3.1   0.9  -0.2
 1.5   0.3   0.3   0.9   7.4  -0.1
-0.3   0.4   0.2  -0.2  -0.1   7.6
```

The response to a stress is d = e C⁻¹, in pC/N:

```
-0.12   0.09   0.05   0.13   0.63  -0.02
-0.01  -0.08   0.16  -0.42  -0.27   0.03
 0.42  -0.43  -0.15   0.08  -0.06   0.25
```

Over all directions, the largest longitudinal coefficient, the charge on two faces for a force across them, is 0.5 ± 0.1 pC/N, along (-0.87, -0.01, 0.49). Worked out again, it changes by 0.02 with the Born charges raised by the program's estimate of their error. The strained cells' mesh, cutoff and step weren't tested, and aren't in these error bars. In Kelvin's form, which doubles the shear constants, the lowest eigenvalue of the elastic constants is 5.7 GPa.

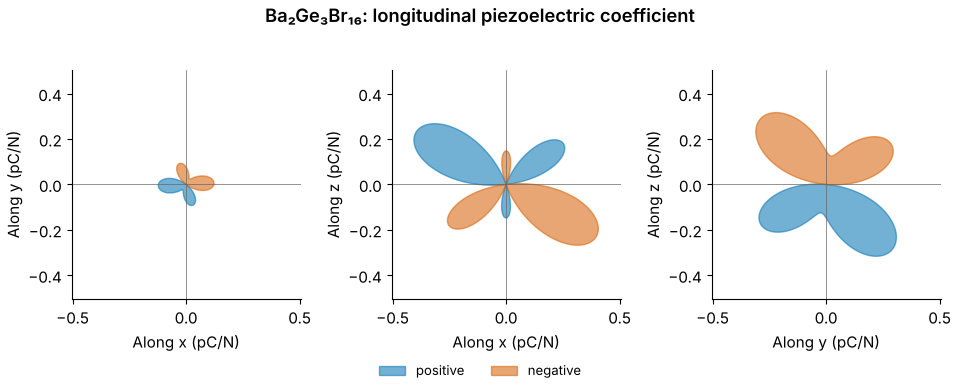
The longitudinal piezoelectric coefficient of polymorph S1 of Ba2Ge3Br16 in the three Cartesian planes. The distance from the centre is its size along that direction, and the colour its sign. A plane that looks empty has almost none.

## Polarisation

The point group 1 is polar. A polarisation has a meaning only against a non-polar reference, and the nearest centrosymmetric arrangement that was found in this cell needs an atom to move by 1.39 Å, so none is given.

## Second harmonics

Third-order perturbation theory in r²SCAN gives the electrons' static second-order susceptibility, half of which is the second-harmonic tensor. In pm/V, with the harmonic's polarisation as rows and the pump's pairs xx, yy, zz, yz, xz and xy as columns, it returned the susceptibility:

```
 0.0188   0.0711   0.1400  -0.2972  -2.7276   0.0222
 0.0222   0.0137  -0.0242   3.4559  -0.2972   0.0711
-2.7276   3.4559   0.5968  -0.0242   0.1400  -0.2972
```

Halved and averaged over the symmetry, that is:

```
 0.009   0.036   0.070  -0.149  -1.364   0.011
 0.011   0.007  -0.012   1.728  -0.149   0.036
-1.364   1.728   0.298  -0.012   0.070  -0.149
```

The largest static second-harmonic coefficient is d₂₄ = 1.728 ± 0.011 pm/V, and the root mean square for a powder is 1.34. That error bar is the program's own estimate, and leaves out the cutoff and the relaxation's tolerance, which can matter more. These are the limits at long wavelength. The indices' dispersion, which decides whether the phases can be matched, isn't included.

The error bars are numerical, and rounded up. They leave out the functional's own error, which is usually the larger, and all effects of temperature.

These are this log's own runs. The modes and the unstrained crystal's tensors are from those of the earlier logs, whose wall times name their builds.

```
Our DFT code, r²SCAN+rVV10, the stress and forces of a strained cell: 42 atoms (P1 at rest), 4×4×2 k-points, 500 eV, 26 s (median of 12 runs) on one NVIDIA H100 GPU
```

## Limits

All values are at 0 K, for a single domain.
